# The vibrations of Cs5K5Rb6Tl5Au6Cl18F9

The nominal charges in Cs5K5Rb6Tl5Au6Cl18F9 are Cs +1, K +1, Rb +1, Tl +1, Au +1, Cl -1 and F -1. These are the harmonic vibrations of its low states, in a learned interatomic potential.

## S1, at 0.0 meV/atom

Harmonic phonons, in a supercell of 54 atoms: the mean frequency is 3.62 THz and the highest 10.90 THz.
This small supercell only interpolates most wave vectors, so imaginary modes in it are weak evidence of instability. They came out at q = (0.5, 0.5, 0), 0.34i THz (its cell is too large to follow); q = (0.5, 0.5, 0.5), 0.31i THz (its cell is too large to follow).
The zero-point energy is 22.5 meV/atom. The vibrational free energy is -64.6 meV/atom at 300 K and -453.8 at 900 K, with entropies of 5.63 and 8.87 k per atom.

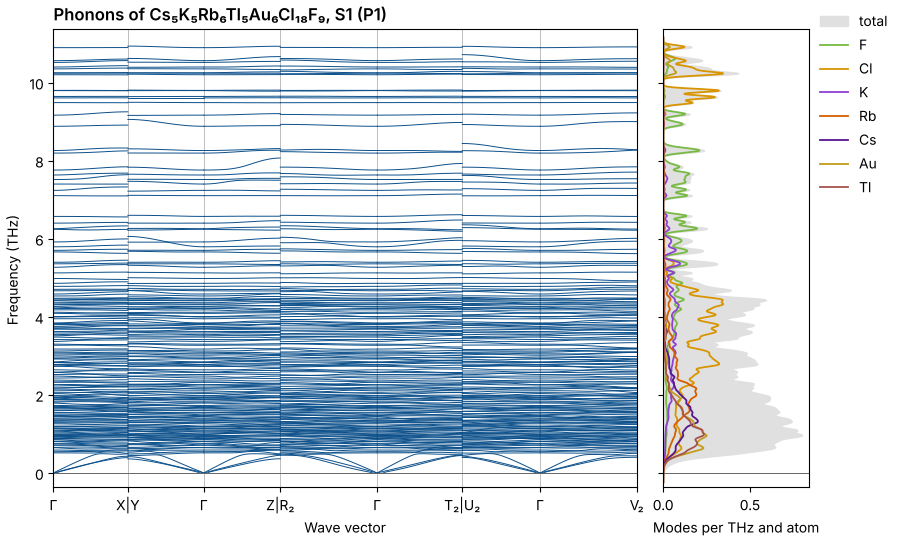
The phonon dispersion of S1, the lowest state, and its density of states by element, from finite displacements in a supercell of 432 atoms in the learned potential, with no splitting of longitudinal and transverse optical modes at Γ. No branch is imaginary. The search's smaller supercell had given 0.34i THz at q = (0.5, 0.5, 0), which this one doesn't bear out. The top tenth of the frequency range, which ends near 10.9 THz, is 70% Cl and 18% Au by kinetic energy, and the lowest 15% of the modes are 32% Au and 28% Tl.

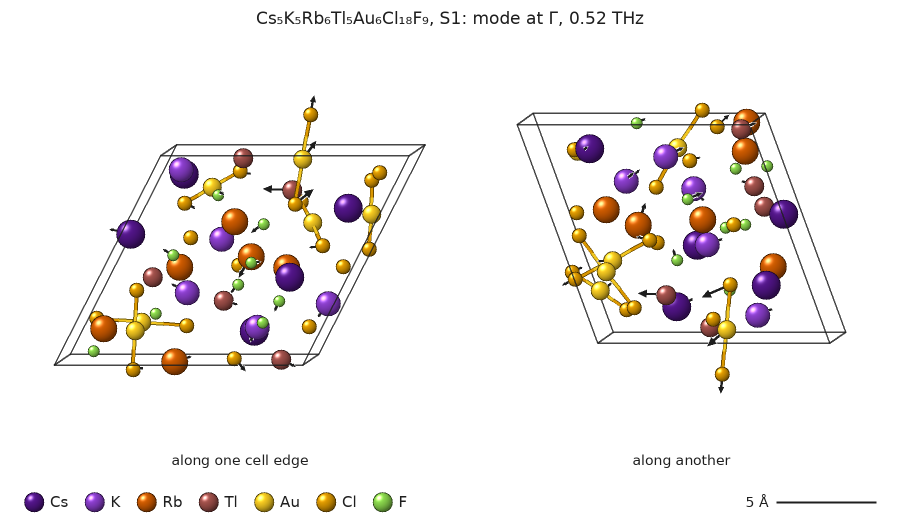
The lowest optical mode at Γ, in S1: 0.52 THz (17 cm⁻¹). By kinetic energy it is 53% Tl, 22% Au and 12% Cl. The arrows give the atoms' displacements, much enlarged and seen along two edges of the cell. Those under 15% of the largest are left out.

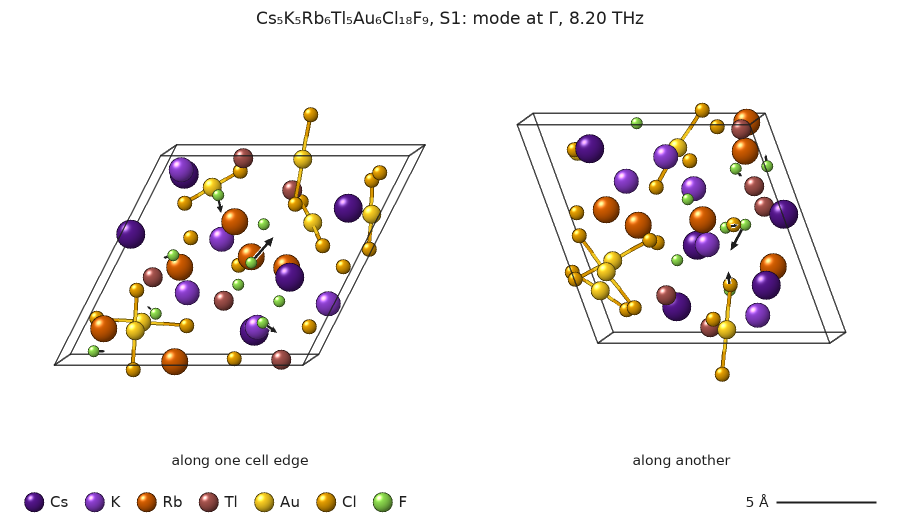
The mode at Γ in which F carries most of the motion, in S1: 8.20 THz (273 cm⁻¹). By kinetic energy it is 90% F. The arrows give the atoms' displacements, much enlarged and seen along two edges of the cell. Those under 15% of the largest are left out.

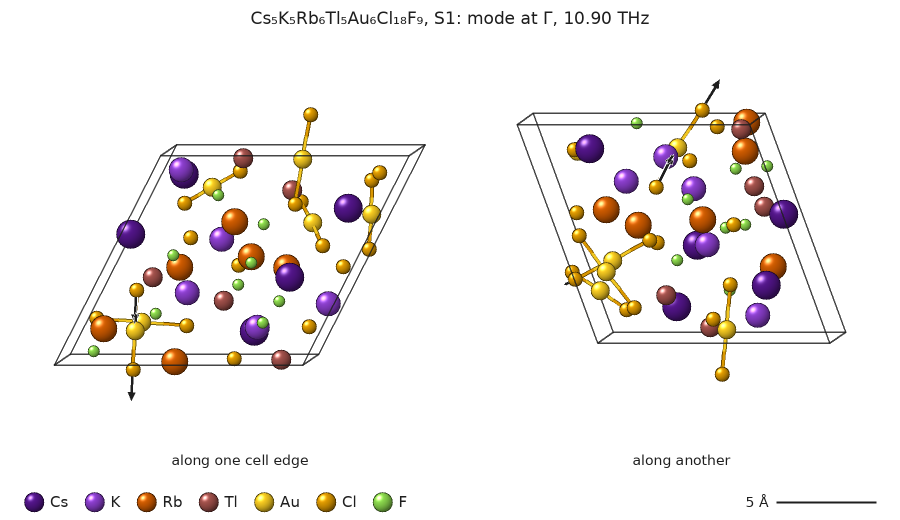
The highest mode at Γ, in S1: 10.90 THz (363 cm⁻¹). By kinetic energy it is 76% Cl and 24% Au. The arrows give the atoms' displacements, much enlarged and seen along two edges of the cell. Those under 15% of the largest are left out.

## S4, at +1.2 meV/atom

Harmonic phonons, in a supercell of 54 atoms: the mean frequency is 3.62 THz and the highest 10.85 THz.
This small supercell only interpolates most wave vectors, so imaginary modes in it are weak evidence of instability. They came out at q = (0.5, 0.5, 0), 0.57i THz (its cell is too large to follow); q = (0.5, 0, 0.5), 0.57i THz (its cell is too large to follow); q = (0.5, 0.5, 0.5), 0.54i THz (its cell is too large to follow); q = (0.5, 0, 0), 0.53i THz (its cell is too large to follow).
The zero-point energy is 22.5 meV/atom. The vibrational free energy is -64.8 meV/atom at 300 K and -454.7 at 900 K, with entropies of 5.64 and 8.88 k per atom.

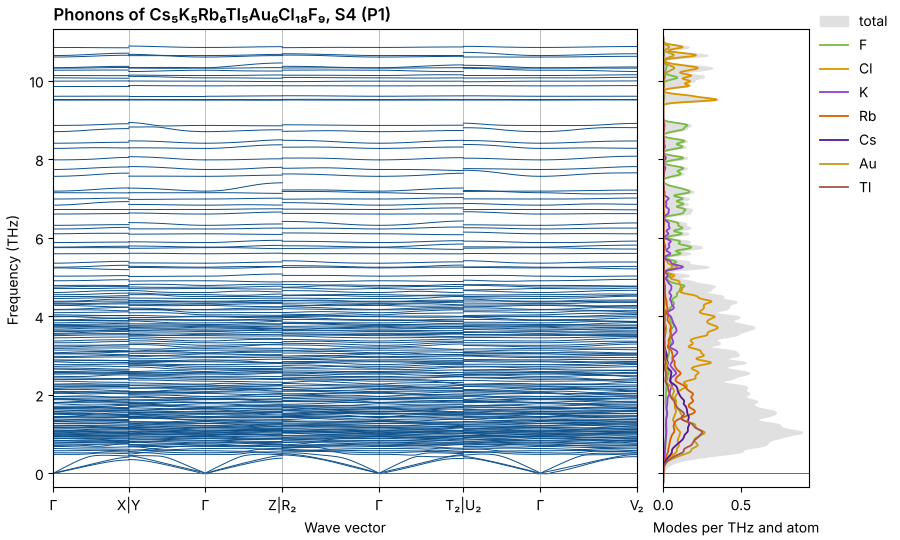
The phonon dispersion of S4, at +1.2 meV/atom, and its density of states by element, from finite displacements in a supercell of 432 atoms in the learned potential, with no splitting of longitudinal and transverse optical modes at Γ. No branch is imaginary. The search's smaller supercell had given 0.57i THz at q = (0.5, 0.5, 0), which this one doesn't bear out. The top tenth of the frequency range, which ends near 10.9 THz, is 75% Cl by kinetic energy, and the lowest 15% of the modes are 32% Au and 28% Tl.

## S7, at +1.9 meV/atom

Harmonic phonons, in a supercell of 54 atoms: the mean frequency is 3.59 THz and the highest 10.76 THz.
At the few wave vectors tested for instability, no mode lies below 0.3i THz.
The zero-point energy is 22.3 meV/atom. The vibrational free energy is -64.8 meV/atom at 300 K and -454.4 at 900 K, with entropies of 5.63 and 8.87 k per atom.

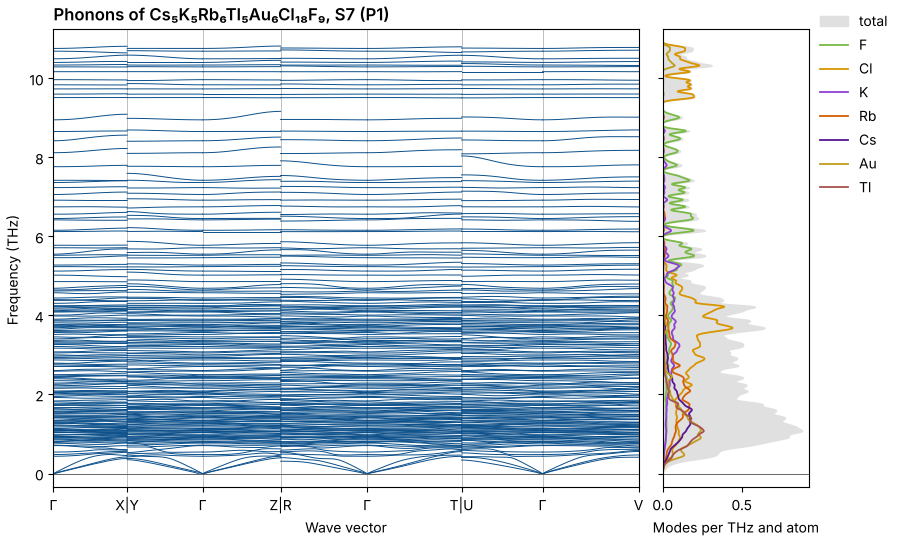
The phonon dispersion of S7, at +1.9 meV/atom, and its density of states by element, from finite displacements in a supercell of 432 atoms in the learned potential, with no splitting of longitudinal and transverse optical modes at Γ. No branch is imaginary. The top tenth of the frequency range, which ends near 10.8 THz, is 83% Cl and 16% Au by kinetic energy, and the lowest 15% of the modes are 30% Au and 27% Tl.
